# Local structure and the atoms' vibrations: Tl2GaRhF6, polymorph S1

The nominal charges in Tl2GaRhF6 are Tl +1, Ga +1, Rh +3 and F -1.

The phonons here are calculated in the learned interatomic potential that was used for the structure search.

Total scattering and X-ray absorption fine structure see distances between atoms, blurred by vibration. Neighbours tend to move together, so the blur is less than their separate motions would give. For two atoms joined by the unit vector d, the mean square relative displacement is σ² = d·U₁·d + d·U₂·d − 2⟨(d·u₁)(d·u₂)⟩, where U is an atom's own mean square displacement and the last term is summed over all the phonons with their phases.

## Polymorph S1

The phonons are the learned potential's, from a supercell of 2840 atoms and a mesh of 12×6×6 wave vectors. Distances are those of its static structure, with no thermal expansion.

### Near contacts

Each row is a set of contacts that symmetry makes equal, in the first shell of its two elements. Two elements are listed if their shortest distance is within 1.25 times the larger of their nearest-neighbour distances. A shell ends at the widest gap in their distances that begins within 1.35 times the shortest. σ² is in Å². The last column is the share of the two atoms' separate motion at 300 K that their moving together removes.

| Pair | Length (Å) | In the primitive cell | σ² at 20 K | σ² at 100 K | σ² at 200 K | σ² at 300 K | σ² at 450 K | σ² at 600 K | Correlation |
| --- | --- | --- | --- | --- | --- | --- | --- | --- | --- |
| Ga–F | 1.834 | 2 | 0.0022 | 0.0022 | 0.0024 | 0.0028 | 0.0035 | 0.0043 | 85% |
| Ga–F | 1.838 | 2 | 0.0022 | 0.0023 | 0.0024 | 0.0028 | 0.0035 | 0.0044 | 87% |
| Ga–F | 1.857 | 2 | 0.0024 | 0.0024 | 0.0026 | 0.0031 | 0.0039 | 0.0049 | 85% |
| Ga–F | 1.878 | 2 | 0.0025 | 0.0026 | 0.0029 | 0.0034 | 0.0044 | 0.0056 | 85% |
| Ga–F | 1.890 | 2 | 0.0025 | 0.0026 | 0.0029 | 0.0034 | 0.0044 | 0.0056 | 79% |
| Ga–F | 1.892 | 2 | 0.0026 | 0.0027 | 0.0030 | 0.0035 | 0.0046 | 0.0058 | 82% |
| Ga–F | 1.902 | 2 | 0.0025 | 0.0026 | 0.0029 | 0.0034 | 0.0045 | 0.0056 | 79% |
| Ga–F | 1.905 | 2 | 0.0029 | 0.0029 | 0.0034 | 0.0041 | 0.0055 | 0.0069 | 85% |
| Ga–F | 1.910 | 2 | 0.0026 | 0.0027 | 0.0031 | 0.0037 | 0.0049 | 0.0061 | 81% |
| Ga–F | 1.911 | 2 | 0.0026 | 0.0027 | 0.0030 | 0.0037 | 0.0048 | 0.0061 | 81% |
| Ga–F | 1.922 | 2 | 0.0027 | 0.0028 | 0.0032 | 0.0039 | 0.0051 | 0.0065 | 78% |
| Ga–F | 1.936 | 2 | 0.0031 | 0.0032 | 0.0037 | 0.0046 | 0.0062 | 0.0080 | 79% |
| Rh–F | 2.026 | 2 | 0.0022 | 0.0023 | 0.0025 | 0.0029 | 0.0038 | 0.0047 | 81% |
| Rh–F | 2.047 | 2 | 0.0024 | 0.0024 | 0.0027 | 0.0033 | 0.0043 | 0.0054 | 79% |
| Rh–F | 2.049 | 2 | 0.0024 | 0.0025 | 0.0028 | 0.0033 | 0.0044 | 0.0055 | 80% |
| Rh–F | 2.052 | 2 | 0.0024 | 0.0024 | 0.0028 | 0.0033 | 0.0043 | 0.0054 | 79% |
| Rh–F | 2.188 | 2 | 0.0030 | 0.0032 | 0.0040 | 0.0052 | 0.0071 | 0.0092 | 69% |
| Rh–F | 2.231 | 2 | 0.0040 | 0.0044 | 0.0059 | 0.0078 | 0.0111 | 0.0145 | 60% |
| Rh–F | 2.339 | 2 | 0.0045 | 0.0052 | 0.0073 | 0.0100 | 0.0144 | 0.0188 | 53% |
| Rh–F | 2.640 | 2 | 0.0055 | 0.0096 | 0.0164 | 0.0236 | 0.0347 | 0.0460 | 9% |
| Tl–F | 2.520 | 2 | 0.0043 | 0.0057 | 0.0089 | 0.0125 | 0.0181 | 0.0238 | 63% |
| Tl–F | 2.586 | 2 | 0.0052 | 0.0075 | 0.0121 | 0.0173 | 0.0253 | 0.0335 | 40% |
| Tl–F | 2.589 | 2 | 0.0051 | 0.0077 | 0.0126 | 0.0180 | 0.0264 | 0.0349 | 51% |
| Tl–F | 2.596 | 2 | 0.0049 | 0.0065 | 0.0101 | 0.0143 | 0.0208 | 0.0275 | 62% |
| Tl–F | 2.620 | 2 | 0.0047 | 0.0065 | 0.0104 | 0.0147 | 0.0214 | 0.0283 | 40% |
| Tl–F | 2.629 | 2 | 0.0056 | 0.0080 | 0.0130 | 0.0186 | 0.0272 | 0.0360 | 53% |
| Tl–F | 2.683 | 2 | 0.0059 | 0.0092 | 0.0155 | 0.0224 | 0.0329 | 0.0436 | 51% |
| Tl–F | 2.703 | 2 | 0.0048 | 0.0085 | 0.0144 | 0.0208 | 0.0305 | 0.0404 | 40% |
| Tl–F | 2.714 | 2 | 0.0053 | 0.0097 | 0.0168 | 0.0244 | 0.0360 | 0.0478 | 35% |
| Tl–F | 2.720 | 2 | 0.0047 | 0.0079 | 0.0135 | 0.0194 | 0.0284 | 0.0376 | 39% |
| Tl–F | 2.758 | 2 | 0.0051 | 0.0077 | 0.0127 | 0.0182 | 0.0267 | 0.0354 | 26% |
| Tl–F | 2.771 | 2 | 0.0059 | 0.0090 | 0.0150 | 0.0217 | 0.0319 | 0.0422 | 44% |
| Tl–F | 2.785 | 2 | 0.0063 | 0.0121 | 0.0213 | 0.0311 | 0.0460 | 0.0611 | 33% |
| Tl–F | 2.796 | 2 | 0.0066 | 0.0109 | 0.0189 | 0.0274 | 0.0404 | 0.0536 | 36% |
| Tl–F | 2.866 | 2 | 0.0066 | 0.0118 | 0.0208 | 0.0302 | 0.0447 | 0.0594 | 31% |
| Tl–F | 2.869 | 2 | 0.0062 | 0.0103 | 0.0178 | 0.0257 | 0.0379 | 0.0503 | 31% |
| Tl–Rh | 2.574 | 2 | 0.0013 | 0.0015 | 0.0022 | 0.0031 | 0.0045 | 0.0059 | 83% |
| Tl–Rh | 2.596 | 2 | 0.0013 | 0.0016 | 0.0024 | 0.0034 | 0.0049 | 0.0065 | 79% |

Where a shell is narrow, a measurement sees its thermal σ² and the static variance of its lengths added together. By kind, and split at any gap of over 0.2 Å, these are:

| Pair | Contacts in the primitive cell | Mean length (Å) | Static variance (Å²) | Thermal σ² at 20 K (Å²) | At 300 K | Range of lengths (Å) | Range of σ² at 300 K |
| --- | --- | --- | --- | --- | --- | --- | --- |
| Ga–F | 24 | 1.890 | 0.0010 | 0.0026 | 0.0035 | 1.834 to 1.936 | 0.0028 to 0.0046 |
| Rh–F from 2.03 Å | 14 | 2.133 | 0.0125 | 0.0030 | 0.0051 | 2.026 to 2.339 | 0.0029 to 0.0100 |
| Rh–F from 2.64 Å | 2 | 2.640 | 0.0000 | 0.0055 | 0.0236 | 2.640 to 2.640 | 0.0236 to 0.0236 |
| Tl–F | 32 | 2.700 | 0.0101 | 0.0054 | 0.0210 | 2.520 to 2.869 | 0.0125 to 0.0311 |
| Tl–Rh | 4 | 2.585 | 0.0001 | 0.0013 | 0.0032 | 2.574 to 2.596 | 0.0031 to 0.0034 |

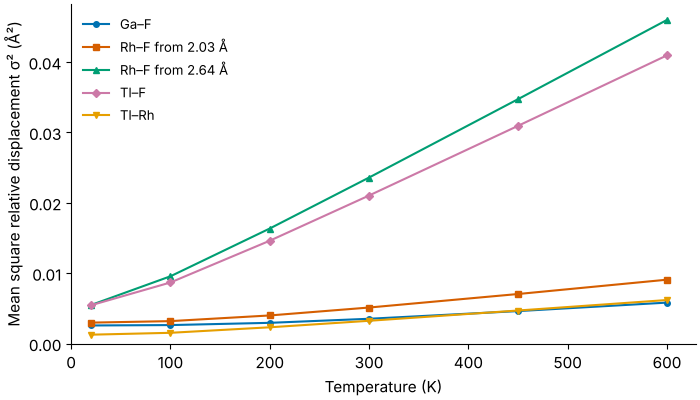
The mean σ² of each kind of near contact in S1. A stiff bond has a small value that rises slowly.

### Pair distribution

Every pair within 13.5 Å adds a Gaussian of variance σ² at its distance. With ρᵢⱼ(r) the pairs of two elements per Å and per atom, each counted from both of its atoms, ρ the atoms per Å³ and w an element's weight, G(r) = Σ wᵢ·wⱼ·ρᵢⱼ(r)/(⟨w⟩²·r) − 4πr·ρ. Here ρ = 1/15.470. For X-rays w is taken as the atomic number, and for neutrons it is the natural element's scattering length in pymatgen's table. At 300 K, in 1/Å²:

| r (Å) | X-rays | neutrons |
| --- | --- | --- |
| 1.20 | −0.97 | −0.97 |
| 1.30 | −1.06 | −1.06 |
| 1.40 | −1.14 | −1.14 |
| 1.50 | −1.22 | −1.22 |
| 1.60 | −1.30 | −1.30 |
| 1.70 | −1.36 | −1.33 |
| 1.80 | −0.91 | 0.21 |
| 1.90 | −0.32 | 2.12 |
| 2.00 | −0.82 | 0.13 |
| 2.10 | −1.21 | −0.87 |
| 2.20 | −1.52 | −1.34 |
| 2.30 | −1.61 | −1.45 |
| 2.40 | −1.49 | −1.25 |
| 2.50 | 0.21 | 0.28 |
| 2.60 | 1.90 | 2.51 |
| 2.70 | −0.24 | 2.33 |
| 2.80 | −0.89 | 0.98 |
| 2.90 | −1.24 | 0.04 |
| 3.00 | −1.44 | −0.31 |
| 3.10 | −1.39 | −0.46 |
| 3.20 | −0.64 | −0.25 |
| 3.30 | 0.40 | 0.03 |
| 3.40 | 1.41 | 0.10 |
| 3.50 | 2.72 | 0.34 |
| 3.60 | 2.60 | 0.13 |
| 3.70 | 1.98 | 0.04 |
| 3.80 | 1.68 | 0.09 |
| 3.90 | 1.23 | −0.21 |
| 4.00 | 0.45 | −0.40 |
| 4.10 | −0.59 | −0.53 |
| 4.20 | −1.18 | −0.73 |
| 4.30 | −1.00 | −0.62 |
| 4.40 | −0.49 | −0.39 |
| 4.50 | −0.01 | −0.21 |
| 4.60 | 0.16 | −0.07 |
| 4.70 | −0.05 | 0.02 |
| 4.80 | −0.32 | 0.18 |
| 4.90 | −0.54 | 0.25 |
| 5.00 | −0.63 | 0.21 |
| 5.10 | −0.36 | 0.32 |
| 5.20 | 0.03 | 0.51 |
| 5.30 | 0.41 | 0.63 |
| 5.40 | 0.92 | 0.76 |
| 5.50 | 1.27 | 0.91 |
| 5.60 | 0.80 | 0.67 |
| 5.70 | −0.25 | 0.18 |
| 5.80 | −0.95 | −0.15 |
| 5.90 | −1.14 | −0.31 |
| 6.00 | −1.12 | −0.48 |
| 6.10 | −1.13 | −0.78 |
| 6.20 | −1.32 | −1.11 |
| 6.30 | −1.57 | −1.25 |
| 6.40 | −1.60 | −1.16 |
| 6.50 | −0.99 | −0.73 |
| 6.60 | −0.01 | −0.17 |
| 6.70 | 0.93 | 0.26 |
| 6.80 | 1.92 | 0.65 |
| 6.90 | 2.62 | 0.99 |
| 7.00 | 2.63 | 1.23 |
| 7.10 | 1.89 | 1.27 |
| 7.20 | 0.88 | 1.01 |
| 7.30 | 0.21 | 0.52 |
| 7.40 | −0.08 | 0.02 |
| 7.50 | −0.16 | −0.26 |
| 7.60 | −0.13 | −0.28 |
| 7.70 | −0.17 | −0.26 |
| 7.80 | −0.33 | −0.30 |
| 7.90 | −0.50 | −0.31 |
| 8.00 | −0.65 | −0.31 |

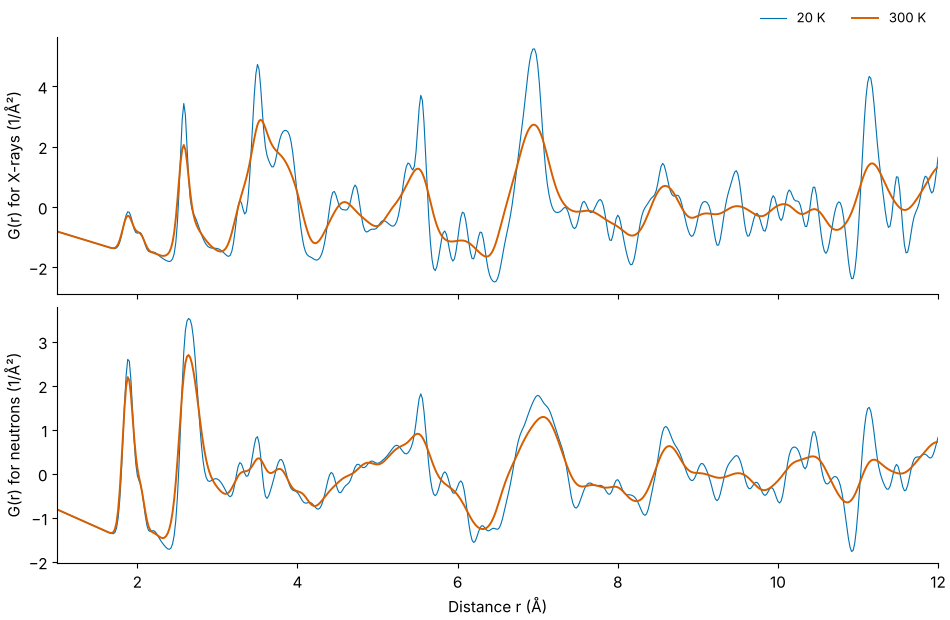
The reduced pair distribution function of S1 at 20 and 300 K, weighted for X-rays and for neutrons. The peaks' widths come from harmonic vibration alone, with no instrument's blur.

### Kinetic energies and isotopes

An atom's kinetic energy K is half of its share of every mode's energy, and its mean force constant is its mass times its mean square angular frequency. K exceeds the classical 3kT/2 by an amount that, when hot, goes as the force constant over the mass, so among one element's sites the stiffest draws the heavy isotopes most. Modes too soft to count elsewhere are given their classical energy here. For a nominal isotope one unit heavier than the element's mean mass m, whether or not it has one, ln β = (K/kT − 3/2)/(m + 1), to first order in the mass. For the first site below at 300 K that is (47.947/25.852 − 1.5)/(19.00 + 1) = 17.73×10⁻³. Between two phases at equilibrium the difference of their 1000 ln β is the vibrational part of the fractionation, per thousand. In the heaviest elements the nucleus's size matters more.

| Element | Atoms | Nearest neighbour (Å) | K at 20 K (meV) | K at 300 K | K at 600 K | Force constant (N/m) | 1000 ln β at 300 K | At 600 K |
| --- | --- | --- | --- | --- | --- | --- | --- | --- |
| F | 2 | 1.910 | 30.757 | 47.947 | 82.400 | 149 | 17.73 | 4.68 |
| F | 2 | 1.936 | 26.008 | 45.096 | 80.825 | 100 | 12.22 | 3.16 |
| F | 2 | 1.902 | 30.635 | 47.823 | 82.330 | 147 | 17.50 | 4.62 |
| F | 2 | 1.857 | 24.915 | 45.437 | 81.058 | 107 | 12.88 | 3.39 |
| F | 2 | 1.834 | 27.251 | 46.366 | 81.564 | 123 | 14.68 | 3.88 |
| F | 2 | 1.892 | 26.341 | 45.520 | 81.070 | 107 | 13.04 | 3.40 |
| F | 2 | 1.911 | 29.744 | 47.420 | 82.109 | 140 | 16.72 | 4.40 |
| F | 2 | 1.890 | 28.361 | 46.566 | 81.643 | 125 | 15.06 | 3.95 |
| F | 2 | 1.922 | 29.325 | 47.120 | 81.939 | 134 | 16.14 | 4.24 |
| F | 2 | 1.905 | 22.915 | 44.212 | 80.378 | 86 | 10.51 | 2.73 |
| F | 2 | 1.838 | 26.731 | 46.205 | 81.477 | 121 | 14.37 | 3.79 |
| F | 2 | 1.878 | 24.480 | 45.060 | 80.841 | 101 | 12.15 | 3.18 |
| Ga | 1 | 1.834 | 24.028 | 44.945 | 80.789 | 364 | 3.37 | 0.88 |
| Ga | 1 | 1.857 | 23.702 | 44.898 | 80.759 | 360 | 3.35 | 0.88 |
| Ga | 1 | 1.838 | 24.275 | 45.142 | 80.899 | 376 | 3.48 | 0.91 |
| Ga | 1 | 1.878 | 23.982 | 44.882 | 80.740 | 357 | 3.34 | 0.87 |
| Rh | 2 | 2.026 | 18.394 | 42.353 | 79.397 | 304 | 1.33 | 0.34 |
| Rh | 2 | 2.049 | 17.827 | 42.148 | 79.289 | 286 | 1.25 | 0.32 |
| Tl | 2 | 2.589 | 5.049 | 39.011 | 77.673 | 38 | 0.04 | 0.01 |
| Tl | 2 | 2.596 | 5.324 | 39.058 | 77.697 | 46 | 0.05 | 0.01 |
| Tl | 2 | 2.574 | 8.353 | 39.581 | 77.961 | 132 | 0.15 | 0.04 |
| Tl | 2 | 2.520 | 5.312 | 39.060 | 77.698 | 46 | 0.05 | 0.01 |

## Limits

As a test, six supercells were drawn from the harmonic phonons' own distribution of displacements, with zero-point motion. This is the rms force that the harmonic constants miss in them, as a share of the whole, at the first of 100, 300 and 600 K where it passes 40%. The test's supercell is smaller than the phonons', and has harmonic constants of its own. A large share need not shift an element's mean frequency much.

| T (K) | All atoms of S1 | F | Ga | Rh | Tl |
| --- | --- | --- | --- | --- | --- |
| 600 | 42% | 43% | 36% | 29% | 58% |

The motion is harmonic, so the peaks are symmetric. These values have no error bar of their own. In S1 42% of the rms force at 600 K isn't harmonic, so its values at that temperature and above are rough. No separate long-range electric term is added to the phonons, so the splitting of longitudinal from transverse optical modes is missing at Γ and rough near it. The Tl–F shell has no clear end, as the next distance after 2.869 Å is 2.941 Å. Neutrons are strongly absorbed by natural Rh, and that absorption is left out.
